# Local structure and the atoms' vibrations: Mn2Si3S9O, polymorph S473

The nominal charges in Mn2Si3S9O are Mn +4, Si +4, S -2 and O -2.

The phonons here are calculated in the learned interatomic potential that was used for the structure search.

Total scattering and X-ray absorption fine structure see distances between atoms, blurred by vibration. Neighbours tend to move together, so the blur is less than their separate motions would give. For two atoms joined by the unit vector d, the mean square relative displacement is σ² = d·U₁·d + d·U₂·d − 2⟨(d·u₁)(d·u₂)⟩, where U is an atom's own mean square displacement and the last term is summed over all the phonons with their phases.

## Polymorph S473

The phonons are the learned potential's, from a supercell of 1590 atoms and a mesh of 22×12×4 wave vectors. Distances are those of its static structure, with no thermal expansion.

### Near contacts

Each row is a set of contacts that symmetry makes equal, in the first shell of its two elements. Two elements are listed if their shortest distance is within 1.25 times the larger of their nearest-neighbour distances. A shell ends at the widest gap in their distances that begins within 1.35 times the shortest. σ² is in Å². The last column is the share of the two atoms' separate motion at 300 K that their moving together removes.

| Pair | Length (Å) | In the primitive cell | σ² at 20 K | σ² at 100 K | σ² at 200 K | σ² at 300 K | σ² at 450 K | σ² at 600 K | Correlation |
| --- | --- | --- | --- | --- | --- | --- | --- | --- | --- |
| Si–O | 1.619 | 1 | 0.0018 | 0.0018 | 0.0018 | 0.0019 | 0.0021 | 0.0023 | 92% |
| Si–O | 1.621 | 1 | 0.0018 | 0.0018 | 0.0018 | 0.0019 | 0.0021 | 0.0024 | 89% |
| Si–S | 2.098 | 1 | 0.0022 | 0.0022 | 0.0023 | 0.0027 | 0.0033 | 0.0041 | 90% |
| Si–S | 2.115 | 1 | 0.0021 | 0.0021 | 0.0023 | 0.0026 | 0.0032 | 0.0040 | 92% |
| Si–S | 2.120 | 1 | 0.0022 | 0.0022 | 0.0024 | 0.0027 | 0.0034 | 0.0042 | 90% |
| Si–S | 2.121 | 1 | 0.0022 | 0.0022 | 0.0024 | 0.0027 | 0.0034 | 0.0042 | 88% |
| Si–S | 2.130 | 2 | 0.0022 | 0.0022 | 0.0023 | 0.0027 | 0.0034 | 0.0041 | 86% |
| Si–S | 2.140 | 2 | 0.0022 | 0.0023 | 0.0024 | 0.0028 | 0.0035 | 0.0043 | 89% |
| Si–S | 2.160 | 2 | 0.0024 | 0.0024 | 0.0026 | 0.0030 | 0.0038 | 0.0048 | 85% |
| S–S | 2.000 | 1 | 0.0020 | 0.0020 | 0.0021 | 0.0023 | 0.0029 | 0.0035 | 92% |
| Mn–S | 2.329 | 2 | 0.0027 | 0.0028 | 0.0034 | 0.0044 | 0.0061 | 0.0078 | 78% |
| Mn–S | 2.399 | 2 | 0.0029 | 0.0031 | 0.0039 | 0.0052 | 0.0072 | 0.0094 | 77% |
| Mn–S | 2.439 | 1 | 0.0032 | 0.0035 | 0.0047 | 0.0062 | 0.0088 | 0.0115 | 84% |
| Mn–S | 2.444 | 2 | 0.0035 | 0.0039 | 0.0055 | 0.0075 | 0.0108 | 0.0141 | 75% |
| Mn–S | 2.464 | 1 | 0.0035 | 0.0038 | 0.0053 | 0.0071 | 0.0101 | 0.0133 | 84% |
| Mn–S | 2.474 | 2 | 0.0034 | 0.0038 | 0.0052 | 0.0070 | 0.0100 | 0.0130 | 72% |

Where a shell is narrow, a measurement sees its thermal σ² and the static variance of its lengths added together. By kind, and split at any gap of over 0.2 Å, these are:

| Pair | Contacts in the primitive cell | Mean length (Å) | Static variance (Å²) | Thermal σ² at 20 K (Å²) | At 300 K | Range of lengths (Å) | Range of σ² at 300 K |
| --- | --- | --- | --- | --- | --- | --- | --- |
| Si–O | 2 | 1.620 | 0.0000 | 0.0018 | 0.0019 | 1.619 to 1.621 | 0.0019 to 0.0019 |
| Si–S | 10 | 2.131 | 0.0003 | 0.0022 | 0.0028 | 2.098 to 2.160 | 0.0026 to 0.0030 |
| S–S | 1 | 2.000 | 0.0000 | 0.0020 | 0.0023 | 2.000 to 2.000 | 0.0023 to 0.0023 |
| Mn–S | 10 | 2.420 | 0.0027 | 0.0032 | 0.0062 | 2.329 to 2.474 | 0.0044 to 0.0075 |

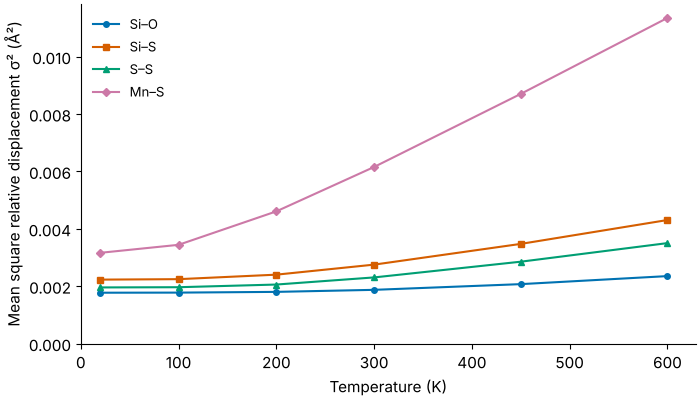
The mean σ² of each kind of near contact in S473. A stiff bond has a small value that rises slowly.

### Pair distribution

Every pair within 13.5 Å adds a Gaussian of variance σ² at its distance. With ρᵢⱼ(r) the pairs of two elements per Å and per atom, each counted from both of its atoms, ρ the atoms per Å³ and w an element's weight, G(r) = Σ wᵢ·wⱼ·ρᵢⱼ(r)/(⟨w⟩²·r) − 4πr·ρ. Here ρ = 1/20.672. For X-rays w is taken as the atomic number, and for neutrons it is the natural element's scattering length in pymatgen's table. That length is negative for Mn, whose pairs with the other elements give negative peaks. At 300 K, in 1/Å²:

| r (Å) | X-rays | neutrons |
| --- | --- | --- |
| 1.20 | −0.73 | −0.73 |
| 1.30 | −0.79 | −0.79 |
| 1.40 | −0.85 | −0.85 |
| 1.50 | −0.90 | −0.77 |
| 1.60 | −0.39 | 4.66 |
| 1.70 | −0.92 | 0.05 |
| 1.80 | −1.09 | −1.09 |
| 1.90 | −1.09 | −1.06 |
| 2.00 | −0.44 | 0.10 |
| 2.10 | 2.10 | 6.66 |
| 2.20 | 0.58 | 2.44 |
| 2.30 | 0.43 | −3.43 |
| 2.40 | 1.93 | −5.50 |
| 2.50 | 0.84 | −4.33 |
| 2.60 | −1.03 | −2.24 |
| 2.70 | −1.59 | −1.68 |
| 2.80 | −1.61 | −1.46 |
| 2.90 | −1.44 | −0.60 |
| 3.00 | −1.19 | 0.41 |
| 3.10 | −0.67 | 1.79 |
| 3.20 | 0.03 | 1.57 |
| 3.30 | 1.46 | 2.71 |
| 3.40 | 1.82 | 3.10 |
| 3.50 | 1.49 | 2.40 |
| 3.60 | 1.74 | 2.54 |
| 3.70 | 1.78 | 2.51 |
| 3.80 | 1.39 | 2.48 |
| 3.90 | 0.92 | 2.05 |
| 4.00 | 0.36 | 0.86 |
| 4.10 | −0.29 | −0.51 |
| 4.20 | −0.82 | −1.06 |
| 4.30 | −1.22 | −0.95 |
| 4.40 | −1.30 | −0.43 |
| 4.50 | −1.00 | 0.36 |
| 4.60 | −1.00 | 0.09 |
| 4.70 | −1.22 | −0.99 |
| 4.80 | −1.02 | −1.41 |
| 4.90 | −0.69 | −1.13 |
| 5.00 | −0.31 | −0.65 |
| 5.10 | 0.28 | −0.73 |
| 5.20 | 0.83 | −1.15 |
| 5.30 | 0.56 | −1.62 |
| 5.40 | −0.19 | −0.86 |
| 5.50 | −0.77 | 0.05 |
| 5.60 | −0.87 | 0.09 |
| 5.70 | −0.56 | −0.42 |
| 5.80 | −0.01 | −0.37 |
| 5.90 | 0.62 | 0.21 |
| 6.00 | 1.03 | 0.64 |
| 6.10 | 1.05 | 1.07 |
| 6.20 | 0.92 | 1.34 |
| 6.30 | 0.75 | 1.15 |
| 6.40 | 0.22 | 0.68 |
| 6.50 | −0.38 | 0.65 |
| 6.60 | −0.45 | 1.29 |
| 6.70 | −0.53 | 1.54 |
| 6.80 | −0.81 | 1.18 |
| 6.90 | −0.41 | 1.47 |
| 7.00 | 0.58 | 1.98 |
| 7.10 | 1.37 | 2.24 |
| 7.20 | 1.50 | 2.39 |
| 7.30 | 1.06 | 2.17 |
| 7.40 | 0.46 | 1.53 |
| 7.50 | 0.03 | 0.80 |
| 7.60 | −0.16 | 0.06 |
| 7.70 | −0.36 | −1.04 |
| 7.80 | −0.67 | −2.23 |
| 7.90 | −0.81 | −2.77 |
| 8.00 | −0.80 | −2.49 |

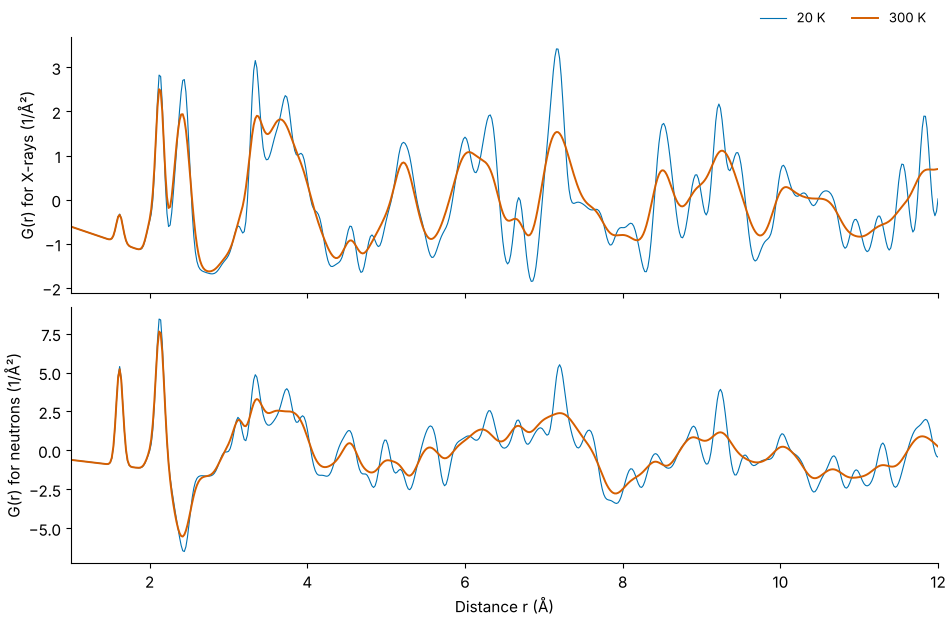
The reduced pair distribution function of S473 at 20 and 300 K, weighted for X-rays and for neutrons. The peaks' widths come from harmonic vibration alone, with no instrument's blur.

### Kinetic energies and isotopes

An atom's kinetic energy K is half of its share of every mode's energy, and its mean force constant is its mass times its mean square angular frequency. K exceeds the classical 3kT/2 by an amount that, when hot, goes as the force constant over the mass, so among one element's sites the stiffest draws the heavy isotopes most. Modes too soft to count elsewhere are given their classical energy here. For a nominal isotope one unit heavier than the element's mean mass m, whether or not it has one, ln β = (K/kT − 3/2)/(m + 1), to first order in the mass. For the first site below at 300 K that is (60.376/25.852 − 1.5)/(16.00 + 1) = 49.15×10⁻³. Between two phases at equilibrium the difference of their 1000 ln β is the vibrational part of the fractionation, per thousand. In the heaviest elements the nucleus's size matters more.

| Element | Atoms | Nearest neighbour (Å) | K at 20 K (meV) | K at 300 K | K at 600 K | Force constant (N/m) | 1000 ln β at 300 K | At 600 K |
| --- | --- | --- | --- | --- | --- | --- | --- | --- |
| O | 1 | 1.619 | 45.614 | 60.376 | 90.542 | 359 | 49.15 | 14.77 |
| Si | 1 | 2.098 | 36.621 | 51.529 | 84.392 | 312 | 16.96 | 4.55 |
| Si | 1 | 1.619 | 41.312 | 54.947 | 86.495 | 415 | 21.50 | 5.94 |
| Si | 1 | 1.621 | 41.927 | 55.346 | 86.727 | 426 | 22.04 | 6.10 |
| S | 1 | 2.130 | 25.477 | 45.823 | 81.276 | 193 | 8.24 | 2.18 |
| S | 1 | 2.160 | 24.751 | 45.237 | 80.942 | 175 | 7.56 | 1.98 |
| S | 1 | 2.115 | 26.307 | 46.155 | 81.458 | 202 | 8.63 | 2.28 |
| S | 1 | 2.000 | 22.869 | 44.489 | 80.560 | 156 | 6.68 | 1.76 |
| S | 1 | 2.098 | 23.812 | 44.583 | 80.585 | 156 | 6.79 | 1.77 |
| S | 1 | 2.120 | 24.672 | 44.890 | 80.741 | 164 | 7.15 | 1.86 |
| S | 1 | 2.329 | 21.770 | 43.296 | 79.869 | 119 | 5.29 | 1.35 |
| S | 1 | 2.140 | 25.113 | 45.608 | 81.152 | 186 | 7.99 | 2.10 |
| S | 1 | 2.000 | 20.029 | 43.649 | 80.125 | 133 | 5.70 | 1.50 |
| Mn | 1 | 2.439 | 15.688 | 41.416 | 78.900 | 118 | 1.82 | 0.46 |
| Mn | 1 | 2.329 | 18.553 | 42.470 | 79.451 | 167 | 2.55 | 0.66 |

## Limits

The motion is harmonic, so the peaks are symmetric. These values have no error bar of their own. The potential has no spins, so magnetic order, its heat capacity and its coupling to the lattice are left out. No separate long-range electric term is added to the phonons, so the splitting of longitudinal from transverse optical modes is missing at Γ and rough near it.
